# Charges and bonding: K3CrB2O6, polymorph S2

The nominal charges in K3CrB2O6 are K +1, Cr +3, B +3 and O -2.

It is one ordered structure, in space group Cc.

Bader's analysis divides space at the surfaces across which the electron density has no gradient, so that each nucleus has a basin. The basins were found in the density of all electrons, rebuilt from the projector-augmented waves, with the weights of Yu and Trinkle in critic2. The smooth valence density was then added up in them, since a grid can't resolve the cusps at the nuclei.

The cell has 24 atoms, and these vectors in Å, which fix the axes x, y and z and all fractional coordinates: a₁ = (6.0066, 0.0000, 0.0035); a₂ = (-2.9354, 0.0000, 6.1421); a₃ = (3.0033, -8.7046, 0.0018). The density is that of r²SCAN+rVV10 in VASP at 600 eV, on a 5×4×3 mesh of k-points, and is tabulated on a grid of 90×100×144 points. A Hubbard U − J of 2.2 eV on the d shell of Cr is added, as calculated in VASP for this composition, chosen within the range tried to match HSE06's moment, and the structure is kept as it was relaxed, without a U and with the relaxation's own spins. The spins are parallel, as in the relaxation, which need not be the lowest order.

```
       N       E                     dE             d eps       ncg     rms          rms(c)
DAV:   1     0.381879548768E+04    0.38188E+04   -0.75305E+04 14072   0.188E+03
DAV:   2     0.516116222073E+03   -0.33027E+04   -0.31861E+04 22336   0.102E+03
DAV:   3    -0.218057561734E+03   -0.73417E+03   -0.69660E+03 25892   0.477E+02
DAV:   4    -0.322454020634E+03   -0.10440E+03   -0.10187E+03 25920   0.186E+02
DAV:   5    -0.332952550100E+03   -0.10499E+02   -0.10113E+02 25920   0.728E+01
DAV:   6    -0.334717433368E+03   -0.17649E+01   -0.16826E+01 25920   0.238E+01    0.566E+01
DAV:   7    -0.233888848135E+03    0.10083E+03   -0.22193E+02 24464   0.853E+01    0.252E+01
DAV:   8    -0.236215881437E+03   -0.23270E+01   -0.17736E+01 24736   0.361E+01    0.187E+01
DAV:   9    -0.235425547584E+03    0.79033E+00   -0.91430E+00 24296   0.227E+01    0.110E+01
DAV:  10    -0.235496693181E+03   -0.71146E-01   -0.21584E+00 25000   0.861E+00    0.591E+00
DAV:  11    -0.235575909727E+03   -0.79217E-01   -0.31768E-01 24528   0.451E+00    0.220E+00
DAV:  12    -0.235619441576E+03   -0.43532E-01   -0.71005E-02 24816   0.324E+00    0.904E-01
DAV:  13    -0.235621842113E+03   -0.24005E-02   -0.16500E-02 24208   0.113E+00    0.661E-01
DAV:  14    -0.235626652530E+03   -0.48104E-02   -0.79089E-03 23200   0.550E-01    0.226E-01
DAV:  15    -0.235627268003E+03   -0.61547E-03   -0.24088E-03 23456   0.362E-01    0.651E-02
DAV:  16    -0.235627328918E+03   -0.60915E-04   -0.29175E-04 25296   0.150E-01    0.454E-02
DAV:  17    -0.235627339286E+03   -0.10368E-04   -0.62237E-05 19632   0.637E-02    0.273E-02
DAV:  18    -0.235627346280E+03   -0.69934E-05   -0.11075E-05 11512   0.462E-02
   1 F= -.23562735E+03 E0= -.23562735E+03  d E =-.955092E-34  mag=     6.0003
```

This is critic2's table, with the atoms in order of atomic number. Volumes are in bohr³, each of 0.14818 Å³. The last column has the valence electrons in each basin, and the columns cp, ncp and mult, which label the sites, aren't used. Nor are Pop and Lap, the sums of the whole density and its Laplacian, which the cusps spoil.

```
* Integrated atomic properties
# Integrable properties 1 to 4
# Id   cp   ncp   Name  Z   mult     Volume            Pop             Lap          electrons
  1    1    1      B    5   --   1.23874723E+01  2.63816587E+00 -4.29488286E-02  6.46045778E-01
  2    2    1      B    5   --   1.21010967E+01  2.63249293E+00  1.45134599E-01  6.41247945E-01
  3    3    2      B    5   --   1.22015952E+01  2.63565949E+00  3.56932644E-01  6.45271342E-01
  4    4    2      B    5   --   1.25623031E+01  2.64227493E+00 -3.62927170E-02  6.51474718E-01
  5    5    3      O    8   --   1.00599978E+02  9.48482850E+00 -7.00567874E-01  7.50514181E+00
  6    6    4      O    8   --   1.11147674E+02  9.56830614E+00 -9.12253894E-01  7.55253280E+00
  7    7    4      O    8   --   1.10858849E+02  9.59441699E+00  8.21910970E-01  7.55269999E+00
  8    8    3      O    8   --   1.00523855E+02  9.49511227E+00  2.21702773E-02  7.50307258E+00
  9    9    5      O    8   --   1.00006219E+02  9.48769816E+00 -3.21562830E-01  7.50426445E+00
  10   10   6      O    8   --   1.08032279E+02  9.52693554E+00  9.17916827E-01  7.52341902E+00
  11   11   5      O    8   --   9.98598619E+01  9.50598813E+00 -1.24581872E-01  7.50110905E+00
  12   12   6      O    8   --   1.08207564E+02  9.52014418E+00  5.57388576E-02  7.52364847E+00
  13   13   7      O    8   --   1.05562519E+02  9.49017112E+00  1.10196405E-01  7.52107175E+00
  14   14   8      O    8   --   1.13417496E+02  9.53736493E+00 -5.40001132E-01  7.55592665E+00
  15   15   7      O    8   --   1.05765732E+02  9.50219834E+00 -1.10286142E-01  7.52088714E+00
  16   16   8      O    8   --   1.12997557E+02  9.54545903E+00 -2.60412804E+00  7.55529667E+00
  17   17   9      K    19  --   1.18849103E+02  1.95182539E+01  2.74855155E-01  8.15788376E+00
  18   18   10     K    19  --   1.20487639E+02  1.76381346E+01  2.85030763E-01  8.15335773E+00
  19   19   11     K    19  --   1.27033609E+02  1.77527279E+01  4.84302958E-01  8.13793533E+00
  20   20   9      K    19  --   1.18613385E+02  1.79247380E+01  4.46166407E-01  8.15709251E+00
  21   21   10     K    19  --   1.20677196E+02  1.76174676E+01  4.71840527E-01  8.15404111E+00
  22   22   11     K    19  --   1.27047086E+02  1.76669961E+01  6.77738396E-01  8.13805115E+00
  23   23   12     Cr   24  --   5.44652050E+01  2.20102016E+01  3.23313187E-01  1.20995978E+01
  24   24   12     Cr   24  --   5.43447964E+01  2.15585042E+01 -6.24639814E-04  1.20989331E+01
------------------------------------------------------------------------------------------------
  Sum                            2.16775007E+03  2.76494241E+02 -1.44779794E-12  1.66000003E+02
```

critic2 took 4.1 s, reading the grids included, with 16 threads (AMD EPYC).

The basins hold 166.000 of the cell's 166 valence electrons, and fill 321.23 of its 321.23 Å³. An atom's charge is the valence count that the calculation gives it, less the electrons N in its basin. Its radius is that of a sphere of the basin's volume.

The moments are sums of VASP's spin density in soft-edged spheres round the atoms, as large as can be without overlapping (radii Cr 0.90 Å). They miss the spin between the spheres, so they can lie below VASP's projected moments.

| Site | Atoms | Fractional position | Valence | N | Charge (e) | Volume (Å³) | Radius (Å) | Moment in a sphere (μB) |
| --- | --- | --- | --- | --- | --- | --- | --- | --- |
| K1 | 2 | 0.332 0.420 0.085 | 9 | 8.157 | +0.843 | 17.59 | 1.61 | 0.00, 0.00 |
| K2 | 2 | 0.235 0.895 0.615 | 9 | 8.154 | +0.846 | 17.87 | 1.62 | 0.00, 0.00 |
| K3 | 2 | 0.659 0.565 0.734 | 9 | 8.138 | +0.862 | 18.83 | 1.65 | 0.00, 0.00 |
| Cr | 2 | 0.755 0.760 0.253 | 14 | 12.099 | +1.901 | 8.06 | 1.24 | +2.49, +2.49 |
| B1 | 2 | 0.906 0.966 0.021 | 3 | 0.644 | +2.356 | 1.81 | 0.76 | 0.00, 0.00 |
| B2 | 2 | 0.287 0.434 0.502 | 3 | 0.648 | +2.352 | 1.83 | 0.76 | 0.00, 0.00 |
| O1 | 2 | 0.172 0.504 0.876 | 6 | 7.504 | -1.504 | 14.90 | 1.53 | -0.01, -0.01 |
| O2 | 2 | 0.775 0.008 0.644 | 6 | 7.553 | -1.553 | 16.45 | 1.58 | +0.01, +0.01 |
| O3 | 2 | 0.074 0.471 0.593 | 6 | 7.503 | -1.503 | 14.81 | 1.52 | -0.01, -0.01 |
| O4 | 2 | 0.732 0.323 0.917 | 6 | 7.524 | -1.523 | 16.02 | 1.56 | 0.00, 0.00 |
| O5 | 2 | 0.337 0.297 0.573 | 6 | 7.521 | -1.521 | 15.66 | 1.55 | 0.00, 0.00 |
| O6 | 2 | 0.015 0.047 0.876 | 6 | 7.556 | -1.556 | 16.78 | 1.59 | +0.01, +0.01 |

For an error bar the charges were found again in r²SCAN+U with lighter settings: 500 eV, a 2×2×1 mesh, a grid of 72×90×120 points and no rVV10.

```
* Integrated atomic properties
# Integrable properties 1 to 4
# Id   cp   ncp   Name  Z   mult     Volume            Pop             Lap          electrons
  1    1    1      B    5   --   1.24267549E+01  2.64557755E+00 -4.05652423E-03  6.53940445E-01
  2    2    1      B    5   --   1.21223893E+01  2.64316410E+00 -1.02690605E-01  6.49204583E-01
  3    3    2      B    5   --   1.23658287E+01  2.65087658E+00 -4.55954495E-01  6.56797226E-01
  4    4    2      B    5   --   1.27702625E+01  2.65920820E+00 -7.73163048E-02  6.63440530E-01
  5    5    3      O    8   --   1.00393793E+02  9.48119045E+00  1.48520619E+00  7.50105063E+00
  6    6    4      O    8   --   1.10974041E+02  9.55955353E+00 -5.49434085E-01  7.54868990E+00
  7    7    4      O    8   --   1.10584317E+02  9.53776697E+00  2.13461289E+00  7.54814401E+00
  8    8    3      O    8   --   1.00287802E+02  9.47689933E+00  8.16407916E-01  7.49933331E+00
  9    9    5      O    8   --   1.00112587E+02  9.48364352E+00 -2.05014361E-01  7.50048313E+00
  10   10   6      O    8   --   1.07932545E+02  9.55030544E+00 -1.95896008E+00  7.51972952E+00
  11   11   5      O    8   --   9.99541141E+01  9.49814575E+00 -1.95360630E-01  7.49779427E+00
  12   12   6      O    8   --   1.08139619E+02  9.55221241E+00 -2.71740878E+00  7.51979876E+00
  13   13   7      O    8   --   1.05405037E+02  9.49613548E+00  5.10554915E-01  7.51698142E+00
  14   14   8      O    8   --   1.13577782E+02  9.63366863E+00  3.27284456E-02  7.55474242E+00
  15   15   7      O    8   --   1.05656366E+02  9.49643380E+00  1.37015589E+00  7.51646611E+00
  16   16   8      O    8   --   1.13089316E+02  9.63025778E+00  1.51813650E-01  7.55381479E+00
  17   17   9      K    19  --   1.18897428E+02  1.97881712E+01 -2.19789446E+00  8.15752438E+00
  18   18   10     K    19  --   1.20604269E+02  1.82230252E+01  4.14391709E-01  8.15293455E+00
  19   19   11     K    19  --   1.26952085E+02  1.76126488E+01 -9.12086496E-01  8.13648281E+00
  20   20   9      K    19  --   1.18607474E+02  1.97852375E+01  2.20292543E+00  8.15635428E+00
  21   21   10     K    19  --   1.20789824E+02  1.76477493E+01  1.31328063E+00  8.15365963E+00
  22   22   11     K    19  --   1.26976436E+02  1.80512120E+01 -1.08692657E+00  8.13661765E+00
  23   23   12     Cr   24  --   5.46318634E+01  2.09149823E+01 -2.65937641E-01  1.21032620E+01
  24   24   12     Cr   24  --   5.44981364E+01  2.08807972E+01  2.96963368E-01  1.21027518E+01
------------------------------------------------------------------------------------------------
  Sum                            2.16775007E+03  2.77898863E+02 -5.21804822E-14  1.65999998E+02
```

critic2 took 3.0 s, reading the grids included, with 16 threads (Intel(R) Xeon(R) Processor).

Then they were found with those settings in the hybrid HSE06, with no U.

```
       N       E                     dE             d eps       ncg     rms          rms(c)
DAV:   1    -0.218173859432E+03   -0.21817E+03   -0.21734E+00  2584   0.140E+01    0.161E+00
DAV:   2    -0.218195584099E+03   -0.21725E-01   -0.16794E-01  3176   0.439E+00    0.173E+00
DAV:   3    -0.218192209359E+03    0.33747E-02   -0.20802E-02  2832   0.151E+00    0.134E+00
DAV:   4    -0.218190934573E+03    0.12748E-02   -0.59148E-03  2420   0.731E-01    0.101E+00
DAV:   5    -0.218190321759E+03    0.61281E-03   -0.99046E-04  1304   0.466E-01    0.764E-01
DAV:   6    -0.218189973929E+03    0.34783E-03   -0.10683E-03  1324   0.418E-01    0.571E-01
DAV:   7    -0.218189807212E+03    0.16672E-03   -0.68705E-04  1128   0.409E-01    0.428E-01
DAV:   8    -0.218189736085E+03    0.71127E-04   -0.60723E-04  1076   0.396E-01    0.319E-01
DAV:   9    -0.218189722260E+03    0.13824E-04   -0.55228E-04  1064   0.388E-01    0.238E-01
DAV:  10    -0.218189736453E+03   -0.14192E-04   -0.49207E-04  1016   0.360E-01    0.176E-01
DAV:  11    -0.218189762721E+03   -0.26268E-04   -0.42192E-04   968   0.346E-01    0.130E-01
DAV:  12    -0.218189792068E+03   -0.29347E-04   -0.36069E-04   932   0.310E-01    0.955E-02
DAV:  13    -0.218189820138E+03   -0.28070E-04   -0.29983E-04   932   0.294E-01    0.699E-02
DAV:  14    -0.218189844966E+03   -0.24829E-04   -0.24981E-04   920   0.258E-01
   1 F= -.21818984E+03 E0= -.21818984E+03  d E =-.134681E-17  mag=     6.0000
```

```
* Integrated atomic properties
# Integrable properties 1 to 4
# Id   cp   ncp   Name  Z   mult     Volume            Pop             Lap          electrons
  1    1    1      B    5   --   1.26162671E+01  2.65915196E+00  6.34015098E-03  6.67472738E-01
  2    2    1      B    5   --   1.23230924E+01  2.65697897E+00 -1.02687664E-01  6.62975532E-01
  3    3    2      B    5   --   1.25580540E+01  2.66438852E+00 -4.44328334E-01  6.70272185E-01
  4    4    2      B    5   --   1.29531833E+01  2.67248975E+00 -6.44212694E-02  6.76685601E-01
  5    5    3      O    8   --   1.00177213E+02  9.47808922E+00  1.46496510E+00  7.49768555E+00
  6    6    4      O    8   --   1.10768501E+02  9.55732817E+00 -5.91288977E-01  7.54625736E+00
  7    7    4      O    8   --   1.10370877E+02  9.53536522E+00  2.09978582E+00  7.54552701E+00
  8    8    3      O    8   --   1.00078195E+02  9.47400119E+00  7.93828603E-01  7.49616593E+00
  9    9    5      O    8   --   9.99064770E+01  9.48030370E+00 -1.82703100E-01  7.49684378E+00
  10   10   6      O    8   --   1.07736035E+02  9.54730906E+00 -1.95232892E+00  7.51656625E+00
  11   11   5      O    8   --   9.97291433E+01  9.49493247E+00 -1.73740516E-01  7.49428626E+00
  12   12   6      O    8   --   1.07946700E+02  9.54928421E+00 -2.67372414E+00  7.51670343E+00
  13   13   7      O    8   --   1.05240524E+02  9.49362565E+00  4.69725199E-01  7.51425380E+00
  14   14   8      O    8   --   1.13391220E+02  9.63126965E+00 -1.42507870E-01  7.55213799E+00
  15   15   7      O    8   --   1.05502731E+02  9.49399717E+00  1.29834475E+00  7.51381436E+00
  16   16   8      O    8   --   1.12891312E+02  9.62782735E+00  7.65676497E-02  7.55117560E+00
  17   17   9      K    19  --   1.18961181E+02  1.97830376E+01 -2.17226695E+00  8.15283961E+00
  18   18   10     K    19  --   1.20724696E+02  1.82178640E+01  4.88688128E-01  8.14825447E+00
  19   19   11     K    19  --   1.27226425E+02  1.76076159E+01 -8.35573635E-01  8.13198166E+00
  20   20   9      K    19  --   1.18674881E+02  1.97800667E+01  2.28518826E+00  8.15163020E+00
  21   21   10     K    19  --   1.20884803E+02  1.76425365E+01  1.33076195E+00  8.14897198E+00
  22   22   11     K    19  --   1.27251958E+02  1.80461892E+01 -1.05332907E+00  8.13208737E+00
  23   23   12     Cr   24  --   5.49817544E+01  2.09196911E+01 -2.17697962E-01  1.21078768E+01
  24   24   12     Cr   24  --   5.48548450E+01  2.08856730E+01  2.92402795E-01  1.21075328E+01
------------------------------------------------------------------------------------------------
  Sum                            2.16775007E+03  2.77899016E+02  8.97448782E-13  1.65999998E+02
```

The error bar is the root of the sum of the squares of the two changes in each element's mean. It covers the settings and the choice between these two functionals, and not the choice of how to divide space.

| Element | First run (e) | Lighter settings (e) | HSE06 (e) | ± |
| --- | --- | --- | --- | --- |
| K | +0.850 | +0.851 | +0.856 | 0.005 |
| Cr | +1.901 | +1.897 | +1.892 | 0.006 |
| B | +2.354 | +2.344 | +2.331 | 0.017 |
| O | -1.527 | -1.523 | -1.520 | 0.005 |

Hirshfeld's rule divides space otherwise. It shares the density at each point among the atoms in proportion to their free, neutral densities, and usually gives smaller charges. Here it was applied to the smooth valence density of the first run.

```
* Integrated atomic properties
# Integrable properties 1 to 4
# Id   cp   ncp   Name  Z   mult     Volume            Pop             Lap          electrons
  1    1    1      B    5   --   7.14603408E+01  4.78448216E+00  3.87786221E+00  2.81735337E+00
  2    2    1      B    5   --   7.14602957E+01  4.78363638E+00  3.88010526E+00  2.81734863E+00
  3    3    2      B    5   --   7.06313717E+01  4.78501105E+00  3.89044618E+00  2.81969222E+00
  4    4    2      B    5   --   7.06313137E+01  4.78537296E+00  3.89269467E+00  2.81968690E+00
  5    5    3      O    8   --   5.85501664E+01  8.33345978E+00 -2.56301677E+00  6.34893114E+00
  6    6    4      O    8   --   5.98350234E+01  8.35078365E+00 -2.70589064E+00  6.32902111E+00
  7    7    4      O    8   --   5.98350217E+01  8.37672170E+00 -2.70742265E+00  6.32902117E+00
  8    8    3      O    8   --   5.85501976E+01  8.34585461E+00 -2.56327891E+00  6.34892624E+00
  9    9    5      O    8   --   5.84386892E+01  8.33511269E+00 -2.56014256E+00  6.34664397E+00
  10   10   6      O    8   --   6.04725035E+01  8.35325482E+00 -2.60622840E+00  6.34467582E+00
  11   11   5      O    8   --   5.84386431E+01  8.35661575E+00 -2.56252275E+00  6.34664883E+00
  12   12   6      O    8   --   6.04725161E+01  8.34622675E+00 -2.60404696E+00  6.34467696E+00
  13   13   7      O    8   --   6.01573370E+01  8.31757128E+00 -2.60655232E+00  6.34341883E+00
  14   14   8      O    8   --   5.99657215E+01  8.31135811E+00 -2.70547103E+00  6.32383146E+00
  15   15   7      O    8   --   6.01573282E+01  8.32976909E+00 -2.60911762E+00  6.34341817E+00
  16   16   8      O    8   --   5.99656826E+01  8.32008648E+00 -2.70631511E+00  6.32383205E+00
  17   17   9      K    19  --   1.56934377E+02  2.00361348E+01  1.66355366E+00  8.67340472E+00
  18   18   10     K    19  --   1.57487688E+02  1.81563491E+01  1.67809527E+00  8.66921994E+00
  19   19   11     K    19  --   1.60799576E+02  1.82553472E+01  1.63034667E+00  8.63817664E+00
  20   20   9      K    19  --   1.56934345E+02  1.84434096E+01  1.67387821E+00  8.67340419E+00
  21   21   10     K    19  --   1.57487686E+02  1.81349984E+01  1.68057356E+00  8.66921975E+00
  22   22   11     K    19  --   1.60799579E+02  1.81695002E+01  1.63123351E+00  8.63817658E+00
  23   23   12     Cr   24  --   1.09142318E+02  2.32671079E+01  3.00149836E+00  1.33456364E+01
  24   24   12     Cr   24  --   1.09142348E+02  2.28160761E+01  2.99971817E+00  1.33456377E+01
------------------------------------------------------------------------------------------------
  Sum                            2.16775007E+03  2.76494241E+02 -8.89230911E-11  1.66000003E+02
```

critic2 took 18.9 s, reading the grids included, with 16 threads (AMD EPYC).

| Element | Valence | Mean N | Hirshfeld charge (e) | Bader charge (e) |
| --- | --- | --- | --- | --- |
| K | 9 | 8.660 | +0.340 | +0.850 |
| Cr | 14 | 13.346 | +0.654 | +1.901 |
| B | 3 | 2.819 | +0.181 | +2.354 |
| O | 6 | 6.339 | -0.339 | -1.527 |

The nominal charges are oxidation states that were assumed with the composition, and not calculated, so they need not be this structure's. Against them the mean Bader charges are K +0.85 for +1 (85%), Cr +1.90 for +3 (63%), B +2.35 for +3 (78%) and O -1.53 for -2 (76%).

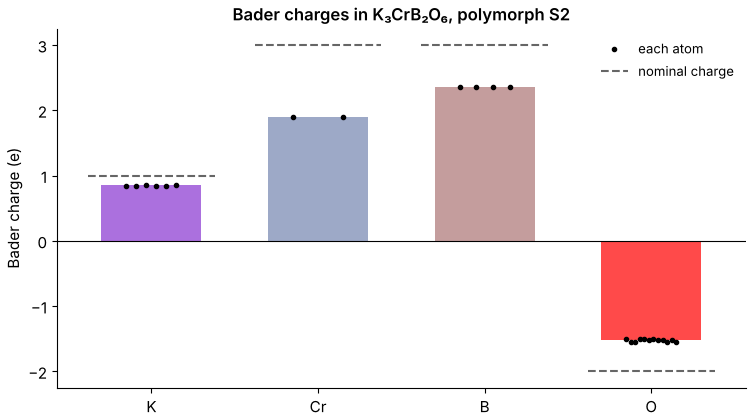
The Bader charge of each atom (dots) and each element's mean (bars), with the assumed nominal charges (dashed).

Neighbours are pairs with no third atom in the sphere that they span, and within 1.2 times either atom's nearest distance, with each distance scaled by the two covalent radii. A contact with under a fifth of the density of the densest one between the same elements is left out, as is one whose line dips twice. Along each pair's straight line the density of all electrons was interpolated, and its least value found. That lies close to the bond critical point of an unbent bond. It is low where closed shells touch, and higher where electrons are shared. Its place divides the distance into two radii.

| Pair | Distance (Å) | In the cell | Least density (e/Å³) | First radius (Å) | Second radius (Å) |
| --- | --- | --- | --- | --- | --- |
| B1–O6 | 1.358 | 2 | 1.463 | 0.45 | 0.91 |
| B2–O2 | 1.361 | 2 | 1.455 | 0.45 | 0.91 |
| B2–O3 | 1.388 | 2 | 1.371 | 0.46 | 0.93 |
| B1–O4 | 1.391 | 2 | 1.367 | 0.46 | 0.93 |
| B2–O5 | 1.391 | 2 | 1.367 | 0.46 | 0.93 |
| B1–O1 | 1.394 | 2 | 1.353 | 0.46 | 0.93 |
| Cr–O3 | 1.981 | 2 | 0.619 | 0.95 | 1.03 |
| Cr–O1 | 1.986 | 2 | 0.610 | 0.95 | 1.03 |
| Cr–O6 | 2.026 | 2 | 0.498 | 0.97 | 1.05 |
| Cr–O4 | 2.031 | 2 | 0.547 | 0.97 | 1.06 |
| Cr–O2 | 2.033 | 2 | 0.489 | 0.98 | 1.06 |
| Cr–O5 | 2.037 | 2 | 0.539 | 0.98 | 1.06 |
| Cr–B1 | 2.411 | 2 | 0.331 | 1.16 | 1.25 |
| K2–O3 | 2.564 | 2 | 0.172 | 1.31 | 1.26 |
| K1–O4 | 2.581 | 2 | 0.158 | 1.32 | 1.26 |
| K2–O5 | 2.588 | 2 | 0.154 | 1.32 | 1.27 |
| K1–O1 | 2.604 | 2 | 0.156 | 1.33 | 1.28 |
| K2–O3 | 2.624 | 2 | 0.150 | 1.34 | 1.29 |
| K1–O1 | 2.632 | 2 | 0.151 | 1.34 | 1.29 |
| K2–O6 | 2.643 | 2 | 0.140 | 1.35 | 1.30 |
| K1–O2 | 2.648 | 2 | 0.138 | 1.35 | 1.30 |
| K3–O1 | 2.657 | 2 | 0.131 | 1.36 | 1.30 |
| K1–O4 | 2.693 | 2 | 0.127 | 1.37 | 1.32 |
| K3–O5 | 2.706 | 2 | 0.125 | 1.38 | 1.33 |
| K3–O3 | 2.706 | 2 | 0.118 | 1.38 | 1.33 |
| K3–O4 | 2.759 | 2 | 0.112 | 1.38 | 1.38 |
| K2–O5 | 2.832 | 2 | 0.094 | 1.42 | 1.42 |
| K2–Cr | 3.237 | 2 | 0.064 | 1.59 | 1.65 |
| K1–Cr | 3.274 | 2 | 0.062 | 1.57 | 1.70 |
| K2–K3 | 3.123 | 2 | 0.049 | 1.56 | 1.56 |
| K1–K3 | 3.217 | 2 | 0.040 | 1.61 | 1.61 |
| K1–K2 | 3.242 | 2 | 0.037 | 1.62 | 1.62 |
| K2–K3 | 3.270 | 2 | 0.035 | 1.64 | 1.64 |
| K1–K3 | 3.327 | 2 | 0.032 | 1.66 | 1.66 |

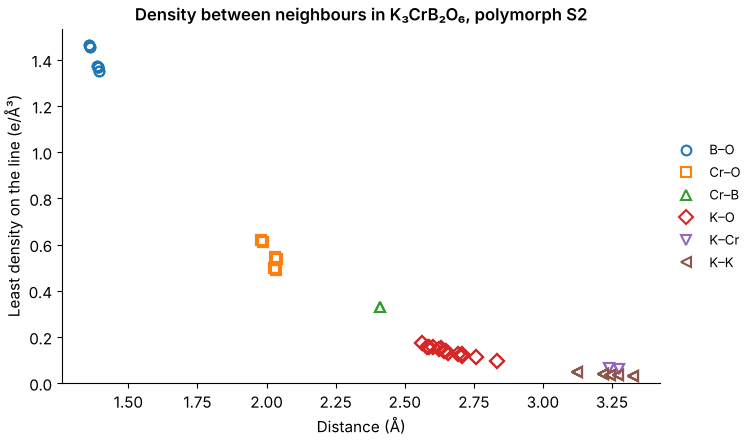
The least electron density on the straight line between each pair of neighbours, against their distance.

This is the density in e/Å³ along the densest contact of each pair of elements, against the share of the way from the first atom to the second.

| Share | B–O, 1.36 Å | Cr–O, 1.98 Å | Cr–B, 2.41 Å | K–O, 2.56 Å | K–Cr, 3.24 Å | K–K, 3.12 Å |
| --- | --- | --- | --- | --- | --- | --- |
| 0.15 | 12.3 | 16.2 | 15.1 | 5.29 | 3.96 | 4.14 |
| 0.20 | 4.39 | 11.1 | 8.16 | 3.69 | 2.37 | 2.62 |
| 0.25 | 2.1 | 6.36 | 3.66 | 2.41 | 1.13 | 1.33 |
| 0.30 | 1.52 | 3.23 | 1.6 | 1.36 | 0.495 | 0.612 |
| 0.35 | 1.48 | 1.64 | 0.76 | 0.723 | 0.216 | 0.272 |
| 0.40 | 1.62 | 0.925 | 0.444 | 0.383 | 0.106 | 0.124 |
| 0.45 | 1.85 | 0.658 | 0.343 | 0.225 | 0.0694 | 0.0647 |
| 0.50 | 2.17 | 0.626 | 0.333 | 0.173 | 0.0649 | 0.0485 |
| 0.55 | 2.58 | 0.741 | 0.365 | 0.196 | 0.0776 | 0.0637 |
| 0.60 | 3.12 | 0.997 | 0.425 | 0.289 | 0.109 | 0.122 |
| 0.65 | 3.82 | 1.44 | 0.508 | 0.484 | 0.178 | 0.268 |
| 0.70 | 4.69 | 2.13 | 0.605 | 0.865 | 0.365 | 0.606 |
| 0.75 | 5.71 | 3.2 | 0.705 | 1.59 | 0.95 | 1.32 |
| 0.80 | 7.04 | 4.71 | 0.843 | 2.88 | 2.83 | 2.61 |
| 0.85 | 11.7 | 6.63 | 1.49 | 4.98 | 8.32 | 4.13 |

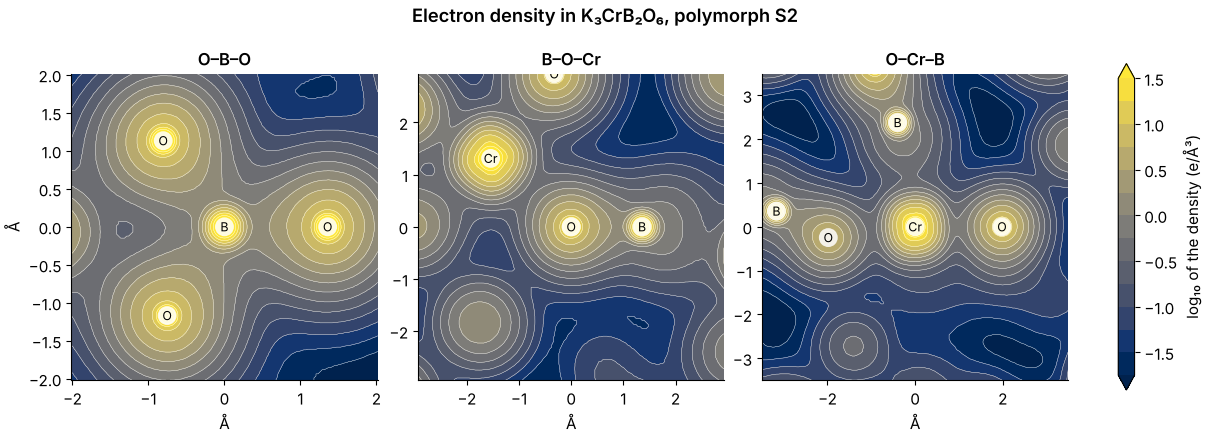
The density of all electrons in planes through O–B–O, B–O–Cr and O–Cr–B, with contours a quarter of a decade apart. Atoms within 0.35 Å of a plane are labelled.

The electron localisation function, ELF, is near 1 where electrons pair, 0.5 in a uniform gas, and near 0 between closed shells. It was found from the smooth valence orbitals, as the mean of the two spins', on a grid of 36×42×56 points, so it is only qualitative near a nucleus, and means nothing inside the cores. These are its values along the same lines.

| Share | B–O | Cr–O | Cr–B | K–O | K–Cr | K–K |
| --- | --- | --- | --- | --- | --- | --- |
| 0.25 | 0.48 | 0.66 | 0.68 | 0.87 | 0.85 | 0.87 |
| 0.30 | 0.67 | 0.56 | 0.43 | 0.85 | 0.71 | 0.81 |
| 0.35 | 0.79 | 0.36 | 0.19 | 0.74 | 0.33 | 0.63 |
| 0.40 | 0.85 | 0.17 | 0.09 | 0.41 | 0.06 | 0.24 |
| 0.45 | 0.87 | 0.12 | 0.07 | 0.11 | 0.02 | 0.03 |
| 0.50 | 0.88 | 0.23 | 0.09 | 0.05 | 0.02 | 0.01 |
| 0.55 | 0.87 | 0.50 | 0.12 | 0.11 | 0.04 | 0.03 |
| 0.60 | 0.85 | 0.74 | 0.16 | 0.40 | 0.06 | 0.23 |
| 0.65 | 0.81 | 0.83 | 0.21 | 0.69 | 0.11 | 0.62 |
| 0.70 | 0.75 | 0.85 | 0.26 | 0.82 | 0.19 | 0.81 |
| 0.75 | 0.65 | 0.82 | 0.28 | 0.86 | 0.40 | 0.87 |

| Pair | Mean ELF where the density is least |
| --- | --- |
| B–O | 0.74 |
| Cr–O | 0.14 |
| Cr–B | 0.08 |
| K–O | 0.04 |
| K–Cr | 0.02 |
| K–K | 0.01 |

Only the outer shell of B counts in this ELF, which raises it beside that element even where a bond is ionic. A high value there doesn't show covalent bonding.

Its maxima above 0.6 that lie over 0.45 Å from every nucleus mark bonding pairs, lone pairs, or the closed outer shell of an anion or a cation. One this close to a heavy atom can lie inside its core. In a void with almost no density the function is unreliable. Those over 0.5 Å beyond the nearest atom's covalent radius aren't listed. This is the highest beside each site.

| Nearest site | ELF | Fractional position | Distance (Å) | Next nearest | Its distance (Å) |
| --- | --- | --- | --- | --- | --- |
| O4 | 0.88 | 0.611 0.286 0.946 | 0.63 | B1 | 1.86 |
| O1 | 0.88 | 0.167 0.048 0.107 | 0.62 | B1 | 1.82 |
| O3 | 0.88 | 0.000 0.500 0.571 | 0.65 | B2 | 1.86 |
| K3 | 0.88 | 0.611 0.452 0.732 | 0.69 | O5 | 2.37 |
| O5 | 0.88 | 0.972 0.762 0.446 | 0.60 | B2 | 1.85 |
| O2 | 0.88 | 0.361 0.476 0.429 | 0.67 | B2 | 0.70 |
| K2 | 0.88 | 0.250 0.833 0.554 | 0.67 | O3 | 2.26 |
| K1 | 0.88 | 0.361 0.357 0.125 | 0.71 | O2 | 2.29 |
| B1 | 0.88 | 0.778 0.905 0.054 | 0.68 | O4 | 0.72 |
| O6 | 0.88 | 0.139 0.095 0.857 | 0.64 | B1 | 1.72 |
| B2 | 0.87 | 0.861 0.881 0.464 | 0.66 | O5 | 0.75 |
| Cr | 0.79 | 0.750 0.690 0.268 | 0.50 | O6 | 1.75 |

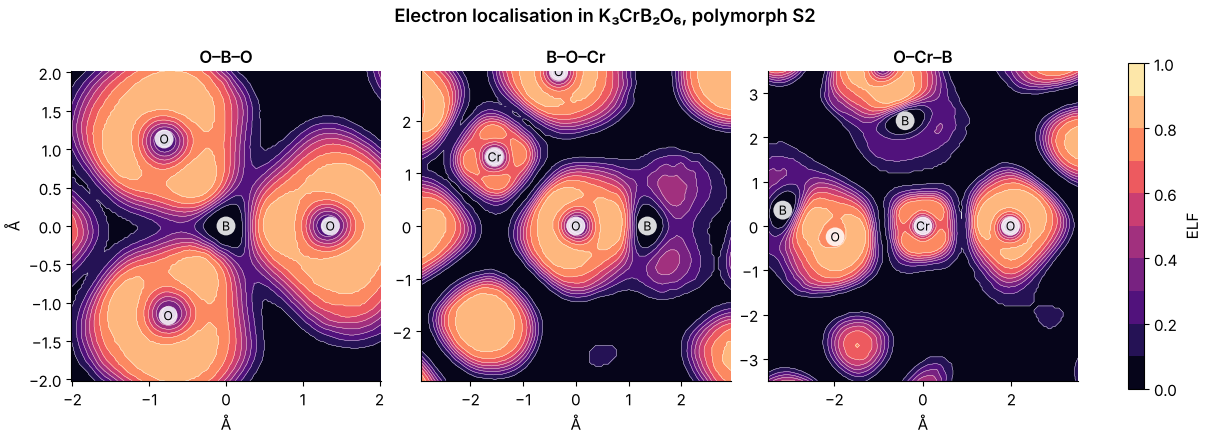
The electron localisation function of the valence electrons in planes through O–B–O, B–O–Cr and O–Cr–B. Atoms within 0.35 Å of a plane are labelled, and values inside their cores mean nothing. Any specks or ragged edges where the density is low are numerical noise.

VASP averages an electron's electrostatic energy in the smooth density over a small sphere round each nucleus. Between atoms of one element, a lower energy tends to bind the core electrons more tightly. It isn't a core level, which also feels exchange and correlation, and the true shape of the atom's own shells inside its sphere. So calculated core levels can split by more or less. These are VASP's values in eV, with the atoms in order of atomic number.

```
 average (electrostatic) potential at core
       1 -29.4897       2 -29.4901       3 -29.4898       4 -29.4896       5-119.5194
       6-119.5129       7-119.5129       8-119.5194       9-119.5232      10-119.5713
      11-119.5232      12-119.5713      13-119.5770      14-119.4971      15-119.5770
      16-119.4971      17 -81.5161      18 -81.5923      19 -82.1506      20 -81.5162
      21 -81.5923      22 -82.1506      23 -99.2930      24 -99.2931
```

| Site | Energy at the core (eV) | Below the element's mean (eV) | Madelung potential of the Bader charges (V) | Of the nominal charges (V) |
| --- | --- | --- | --- | --- |
| K1 | -81.516 | -0.24 | -8.51 | -10.63 |
| K2 | -81.592 | -0.16 | -8.50 | -10.58 |
| K3 | -82.151 | +0.40 | -8.08 | -9.93 |
| Cr | -99.293 | 0.00 | -22.45 | -32.73 |
| B1 | -29.490 | 0.00 | -33.21 | -42.37 |
| B2 | -29.490 | 0.00 | -33.21 | -42.49 |
| O1 | -119.519 | -0.01 | +20.82 | +27.83 |
| O2 | -119.513 | -0.02 | +21.17 | +27.88 |
| O3 | -119.523 | -0.01 | +20.81 | +27.84 |
| O4 | -119.571 | +0.04 | +20.71 | +27.51 |
| O5 | -119.577 | +0.04 | +20.57 | +27.31 |
| O6 | -119.497 | -0.04 | +21.30 | +28.03 |

The Madelung potentials are Ewald sums over point charges at the other nuclei. A higher one binds electrons more tightly, but it leaves out the atom's own charge and the shapes of its neighbours, so it need not follow small shifts. Their energy, E = ½ Σ qV, is -17.16 eV per atom with the Bader charges and -29.86 with the nominal ones.
